# The statistical mechanics of K3AgSe2O6

The nominal charges in K3AgSe2O6 are K +1, Ag +1, Se +4 and O -2. This works out the orderings within each of its polymorphs, which polymorph is lowest at each temperature, and whether it would split into other compounds. These energies come from a learned interatomic potential, not from DFT, and are for static structures at zero pressure. Heights are in meV per atom above the lowest state that the search found. A structure is given by its space group, its conventional cell in Å and degrees, and one atom of each site, with its Wyckoff position and fractional coordinates. Wave vectors and meshes refer to the primitive cell that was calculated, which isn't always the one printed. An atom's neighbours are those within 1.2 times the distance of its nearest, with each distance scaled by the two atoms' covalent radii, and any within the sum of those radii.

## Exchanges

The energy in eV to exchange two atoms and relax, from the cheapest to the dearest exchange tried:
In S1, in a cell of 48 atoms: K with Se, 1.41 to 12.02; K with Ag, 0.30 to 0.59; Se with Ag, 4.13 to 8.24.
In S2, in a cell of 36 atoms: K with Se, 3.09 to 9.39; K with Ag, 0.19 to 0.72; Se with Ag, 2.88 to 8.74.
In S3, in a cell of 48 atoms: K with Se, 4.20 to 10.54; K with Ag, 0.24 to 0.72; Se with Ag, 4.27 to 8.82.

## Framework F1

Framework F1 was taken from state S1. In its cell of 48 atoms, K and Ag share sites, which gives 1820 arrangements. With the shared sites taken as alike it has space group P-1, and 4 symmetry operations map the cell on itself. Symmetry leaves 476 distinct ones, and all were relaxed. In 16 the atoms left the framework as they relaxed.

At 300 K, kT = 0.02585 eV. For F1, the 10 largest terms g exp(−ΔE/kT), with ΔE in eV for the cell of 48 atoms above its lowest ordering, and g the number of arrangements that an ordering stands for:
1 × exp(−0.0000/0.02585) = 1
4 × exp(−0.2994/0.02585) = 3.732e-05
4 × exp(−0.3033/0.02585) = 3.217e-05
2 × exp(−0.2911/0.02585) = 2.573e-05
2 × exp(−0.3151/0.02585) = 1.019e-05
4 × exp(−0.3451/0.02585) = 6.372e-06
4 × exp(−0.3660/0.02585) = 2.841e-06
2 × exp(−0.3495/0.02585) = 2.686e-06
4 × exp(−0.3773/0.02585) = 1.833e-06
2 × exp(−0.3868/0.02585) = 6.358e-07
The other 466 orderings add 2.178e-06.
Z = 1, so F = −kT ln Z = 0.0000 eV for the cell, or 0.00 meV/atom. The mean ΔE is 0.0000 eV, so S = ln Z + ⟨ΔE⟩/kT = 0.000 + 0.001 = 0.002 k for the cell, against ln 1820 = 7.507 k for a random arrangement.

The lowest ordering of F1:
P-1; a 5.656, b 7.047, c 10.755, α 92.0, β 91.0, γ 91.6
K 2i 0.263 0.171 0.900
K 2i 0.749 0.952 0.761
K 2i 0.244 0.848 0.551
Ag 2i 0.754 0.443 0.773
Se 2i 0.210 0.676 0.907
Se 2i 0.738 0.662 0.405
O 2i 0.252 0.813 0.037
O 2i 0.498 0.750 0.332
O 2i 0.962 0.770 0.331
O 2i 0.093 0.333 0.105
O 2i 0.262 0.217 0.458
O 2i 0.714 0.178 0.206
K has 6 or 7 O at 2.60–3.00 Å; Ag has 3 O at 2.16–2.48 Å; Se has 3 O at 1.68–1.71 Å.
Volume 17.84 Å³/atom. Energy 0.0 meV/atom.

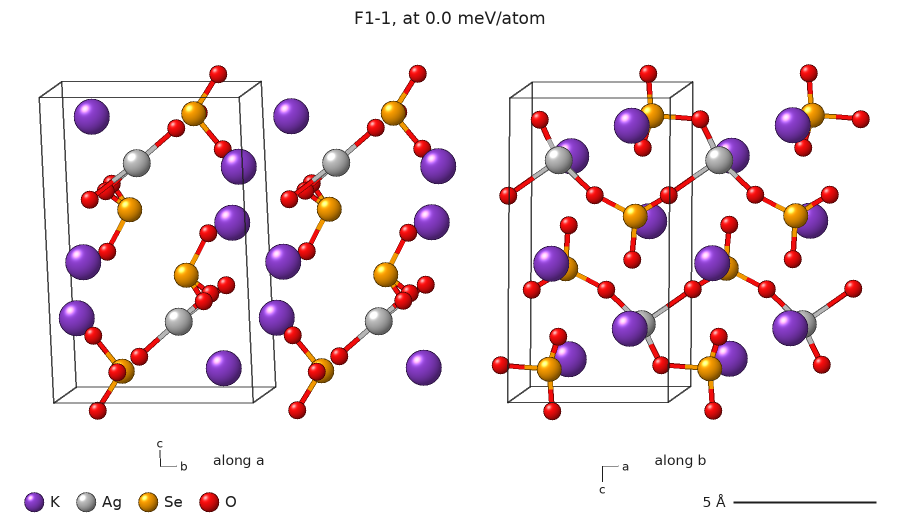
F1-1, at 0.0 meV/atom, seen along a (left) and along b (right), with its conventional cell outlined. The bonds of K are left out.

The special quasirandom structure of F1, relaxed:
P1; a 8.867, b 9.215, c 11.934, α 108.8, β 108.4, γ 98.7
K 0.405 0.268 0.942
K 0.488 0.480 0.734
K 0.996 0.011 0.276
K 0.096 0.233 0.069
K 0.589 0.736 0.592
K 0.234 0.730 0.738
K 0.917 0.773 0.939
K 0.991 0.980 0.736
K 0.585 0.724 0.062
K 0.397 0.252 0.390
K 0.738 0.240 0.748
K 0.763 0.272 0.261
Ag 0.906 0.731 0.399
Ag 0.238 0.758 0.243
Ag 0.521 0.557 0.266
Ag 0.082 0.224 0.615
Se 0.656 0.996 0.923
Se 0.837 0.500 0.087
Se 0.174 0.522 0.400
Se 0.321 0.992 0.582
Se 0.157 0.498 0.920
Se 0.343 0.989 0.083
Se 0.680 0.005 0.417
Se 0.835 0.497 0.579
O 0.273 0.510 0.067
O 0.322 0.601 0.356
O 0.104 0.327 0.302
O 0.216 0.974 0.938
O 0.209 0.949 0.151
O 0.269 0.005 0.440
O 0.292 0.524 0.542
O 0.931 0.697 0.174
O 0.338 0.179 0.684
O 0.571 0.798 0.838
O 0.146 0.883 0.577
O 0.298 0.539 0.860
O 0.768 0.007 0.070
O 0.853 0.139 0.438
O 0.689 0.831 0.316
O 0.730 0.494 0.940
O 0.685 0.464 0.140
O 0.743 0.530 0.444
O 0.729 0.987 0.557
O 0.429 0.187 0.162
O 0.898 0.680 0.697
O 0.072 0.298 0.835
O 0.672 0.404 0.598
O 0.801 0.041 0.868
K has 5 to 8 O at 2.59–3.17 Å (uncounted ones from 3.22); Ag has 3 to 5 O at 2.23–2.70 Å; Se has 3 O at 1.66–1.71 Å.
Volume 17.51 Å³/atom. Energy +12.7 meV/atom.

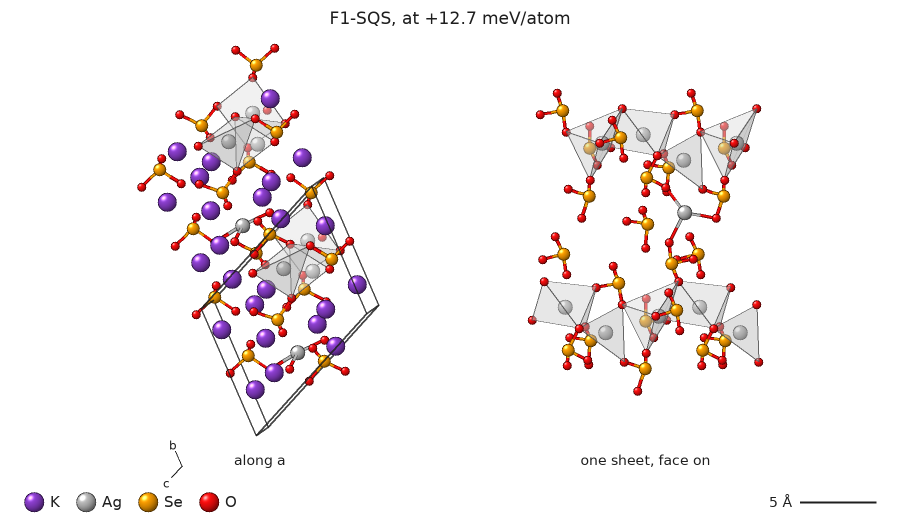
F1-SQS, at +12.7 meV/atom, seen along a (left) and as one sheet, face on (right), with its conventional cell outlined. Polyhedra are drawn round Ag where four to nine neighbours enclose it, and the bonds of K are left out.

## Framework F2

Framework F2 was taken from state S2. In its cell of 36 atoms, K and Ag share sites, which gives 220 arrangements. With the shared sites taken as alike it has space group P-1, and 2 symmetry operations map the cell on itself. Symmetry leaves 115 distinct ones, and all were relaxed. In 1 the atoms left the framework as they relaxed.

At 300 K, kT = 0.02585 eV. For F2, the 10 largest terms g exp(−ΔE/kT), with ΔE in eV for the cell of 36 atoms above its lowest ordering, and g the number of arrangements that an ordering stands for:
1 × exp(−0.0000/0.02585) = 1
2 × exp(−0.1844/0.02585) = 0.001597
2 × exp(−0.1978/0.02585) = 0.0009515
2 × exp(−0.2303/0.02585) = 0.000271
2 × exp(−0.2379/0.02585) = 0.000202
1 × exp(−0.2452/0.02585) = 7.612e-05
2 × exp(−0.2663/0.02585) = 6.713e-05
2 × exp(−0.2757/0.02585) = 4.674e-05
2 × exp(−0.2889/0.02585) = 2.8e-05
2 × exp(−0.2975/0.02585) = 2.007e-05
The other 105 orderings add 0.0001273.
Z = 1.003, so F = −kT ln Z = -0.0001 eV for the cell, or 0.00 meV/atom. The mean ΔE is 0.0007 eV, so S = ln Z + ⟨ΔE⟩/kT = 0.003 + 0.027 = 0.030 k for the cell, against ln 220 = 5.394 k for a random arrangement.

The lowest ordering of F2:
P1; a 5.805, b 7.142, c 15.479, α 88.6, β 81.6, γ 85.4
K 0.005 0.861 0.000
K 0.474 0.560 0.105
K 0.043 0.340 0.019
K 0.335 0.343 0.332
K 0.195 0.124 0.559
K 0.664 0.821 0.664
K 0.103 0.489 0.788
K 0.627 0.342 0.645
K 0.566 0.193 0.876
Ag 0.888 0.207 0.229
Ag 0.334 0.844 0.331
Ag 0.784 0.474 0.435
Se 0.897 0.699 0.237
Se 0.467 0.050 0.131
Se 0.203 0.632 0.533
Se 0.772 0.983 0.427
Se 0.558 0.670 0.883
Se 0.111 0.012 0.781
O 0.753 0.523 0.292
O 0.177 0.655 0.259
O 0.922 0.631 0.134
O 0.286 0.239 0.165
O 0.730 0.145 0.110
O 0.406 0.009 0.031
O 0.264 0.673 0.633
O 0.385 0.444 0.498
O 0.941 0.536 0.555
O 0.746 0.052 0.530
O 0.922 0.156 0.373
O 0.494 0.031 0.404
O 0.327 0.566 0.936
O 0.775 0.592 0.938
O 0.617 0.547 0.789
O 0.052 0.135 0.875
O 0.343 0.115 0.727
O 0.894 0.090 0.726
K has 6 or 7 O at 2.58–3.21 Å; Ag has 2 or 4 O at 2.11–2.51 Å; Se has 3 O at 1.66–1.71 Å.
Volume 17.58 Å³/atom. Energy +0.8 meV/atom.

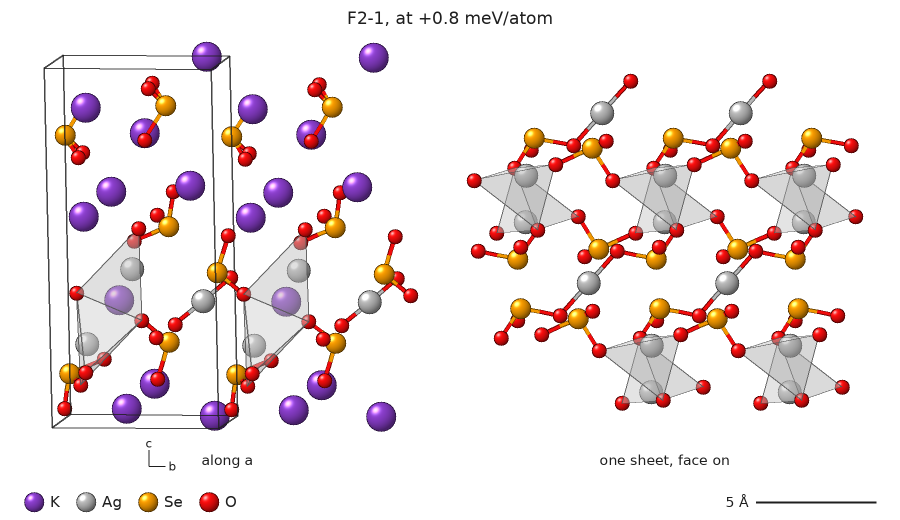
F2-1, at +0.8 meV/atom, seen along a (left) and as one sheet, face on (right), with its conventional cell outlined. Polyhedra are drawn round Ag where four to nine neighbours enclose it, and the bonds of K are left out.

The special quasirandom structure of F2, relaxed:
P1; a 5.971, b 6.834, c 15.635, α 88.9, β 79.4, γ 88.9
K 0.447 0.514 0.113
K 0.009 0.319 0.013
K 0.352 0.853 0.331
K 0.783 0.484 0.424
K 0.214 0.199 0.557
K 0.651 0.831 0.663
K 0.109 0.472 0.790
K 0.659 0.336 0.661
K 0.568 0.183 0.887
Ag 0.036 0.820 0.991
Ag 0.860 0.216 0.227
Ag 0.316 0.346 0.326
Se 0.894 0.699 0.218
Se 0.429 0.020 0.128
Se 0.206 0.675 0.548
Se 0.787 0.008 0.433
Se 0.569 0.674 0.889
Se 0.107 0.982 0.783
O 0.667 0.554 0.253
O 0.088 0.610 0.275
O 0.993 0.618 0.117
O 0.253 0.154 0.204
O 0.667 0.154 0.110
O 0.323 0.057 0.036
O 0.334 0.569 0.625
O 0.333 0.567 0.455
O 0.946 0.576 0.568
O 0.662 0.095 0.531
O 0.044 0.115 0.415
O 0.642 0.130 0.364
O 0.323 0.558 0.930
O 0.752 0.577 0.949
O 0.651 0.563 0.792
O 0.014 0.072 0.884
O 0.352 0.102 0.750
O 0.930 0.092 0.724
K has 6 or 7 O at 2.57–3.16 Å; Ag has 4 to 6 O at 2.34–2.61 Å; Se has 3 O at 1.67–1.71 Å.
Volume 17.41 Å³/atom. Energy +13.5 meV/atom.

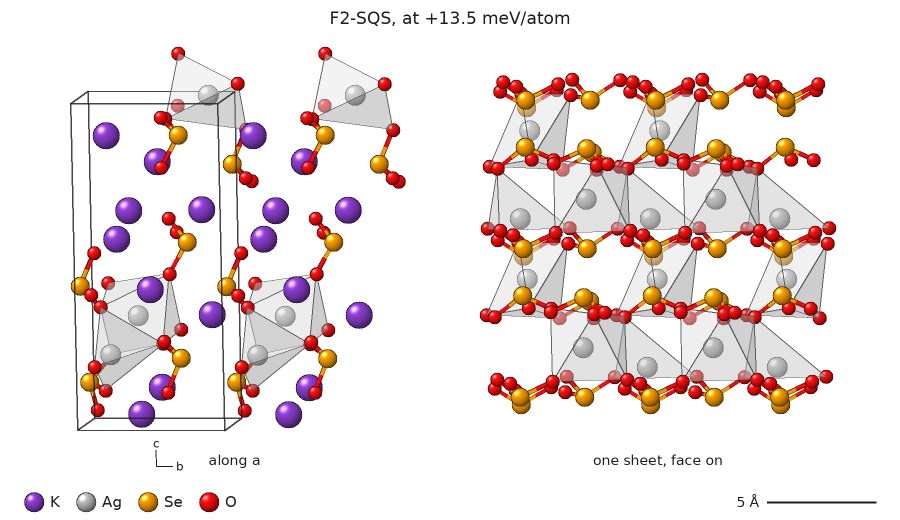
F2-SQS, at +13.5 meV/atom, seen along a (left) and as one sheet, face on (right), with its conventional cell outlined. Polyhedra are drawn round Ag, and the bonds of K are left out.

## Framework F3

Framework F3 was taken from state S3. In its cell of 48 atoms, K and Ag share sites, which gives 1820 arrangements. With the shared sites taken as alike it has space group C2/c, and 8 symmetry operations map the cell on itself. Symmetry leaves 272 distinct ones, and all were relaxed.

At 300 K, kT = 0.02585 eV. For F3, the 10 largest terms g exp(−ΔE/kT), with ΔE in eV for the cell of 48 atoms above its lowest ordering, and g the number of arrangements that an ordering stands for:
1 × exp(−0.0000/0.02585) = 1
2 × exp(−0.1984/0.02585) = 0.0009279
4 × exp(−0.2375/0.02585) = 0.0004102
4 × exp(−0.2514/0.02585) = 0.000239
4 × exp(−0.2912/0.02585) = 5.136e-05
4 × exp(−0.3012/0.02585) = 3.484e-05
4 × exp(−0.4177/0.02585) = 3.847e-07
4 × exp(−0.4318/0.02585) = 2.228e-07
2 × exp(−0.4209/0.02585) = 1.701e-07
4 × exp(−0.4477/0.02585) = 1.205e-07
The other 262 orderings add 1.875e-08.
Z = 1.002, so F = −kT ln Z = 0.0000 eV for the cell, or 0.00 meV/atom. The mean ΔE is 0.0004 eV, so S = ln Z + ⟨ΔE⟩/kT = 0.002 + 0.014 = 0.016 k for the cell, against ln 1820 = 7.507 k for a random arrangement.

The lowest ordering of F3:
C2/c; a 7.554, b 7.311, c 15.467, α 90.0, β 102.4, γ 90.0
K 4e 0.000 0.630 0.250
K 8f 0.831 0.622 0.911
Ag 4e 0.000 0.875 0.750
Se 8f 0.319 0.601 0.896
O 8f 0.245 0.351 0.287
O 8f 0.003 0.962 0.608
O 8f 0.160 0.544 0.417
K has 6 O at 2.67–3.00 Å; Ag has 4 O at 2.30–2.45 Å; Se has 3 O at 1.69–1.71 Å.
Volume 17.38 Å³/atom. Energy +2.0 meV/atom.

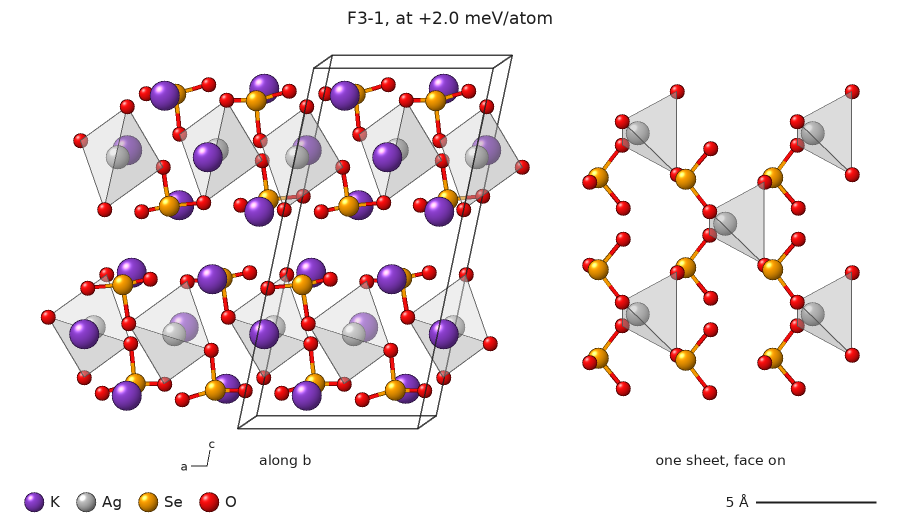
F3-1, at +2.0 meV/atom, seen along b (left) and as one sheet, face on (right), with its conventional cell outlined. Polyhedra are drawn round Ag, and the bonds of K are left out.

The special quasirandom structure of F3, relaxed:
P1; a 7.184, b 7.426, c 16.333, α 77.3, β 90.0, γ 89.9
K 0.358 0.497 0.749
K 0.632 0.516 0.248
K 0.130 0.511 0.252
K 0.869 0.488 0.748
K 0.903 0.327 0.069
K 0.108 0.671 0.907
K 0.900 0.657 0.441
K 0.135 0.004 0.249
K 0.625 0.003 0.249
K 0.607 0.818 0.591
K 0.605 0.161 0.923
K 0.397 0.163 0.425
Ag 0.141 0.299 0.574
Ag 0.851 0.007 0.751
Ag 0.360 0.005 0.752
Ag 0.357 0.800 0.060
Se 0.095 0.847 0.614
Se 0.924 0.832 0.093
Se 0.089 0.156 0.892
Se 0.916 0.173 0.405
Se 0.578 0.310 0.607
Se 0.411 0.343 0.097
Se 0.590 0.687 0.891
Se 0.420 0.670 0.407
O 0.880 0.785 0.198
O 0.454 0.500 0.901
O 0.568 0.492 0.410
O 0.873 0.237 0.300
O 0.133 0.217 0.787
O 0.040 0.642 0.080
O 0.411 0.475 0.595
O 0.130 0.784 0.720
O 0.061 0.343 0.422
O 0.541 0.538 0.089
O 0.948 0.681 0.598
O 0.956 0.336 0.907
O 0.369 0.284 0.203
O 0.929 0.989 0.895
O 0.063 0.994 0.411
O 0.372 0.734 0.302
O 0.619 0.752 0.784
O 0.570 0.183 0.086
O 0.952 0.034 0.608
O 0.610 0.253 0.713
O 0.564 0.842 0.421
O 0.105 0.983 0.085
O 0.449 0.130 0.592
O 0.438 0.853 0.907
K has 5 or 6 O at 2.57–3.09 Å; Ag has 4 or 6 O at 2.31–2.71 Å; Se has 3 O at 1.68–1.72 Å.
Volume 17.71 Å³/atom. Energy +29.7 meV/atom.

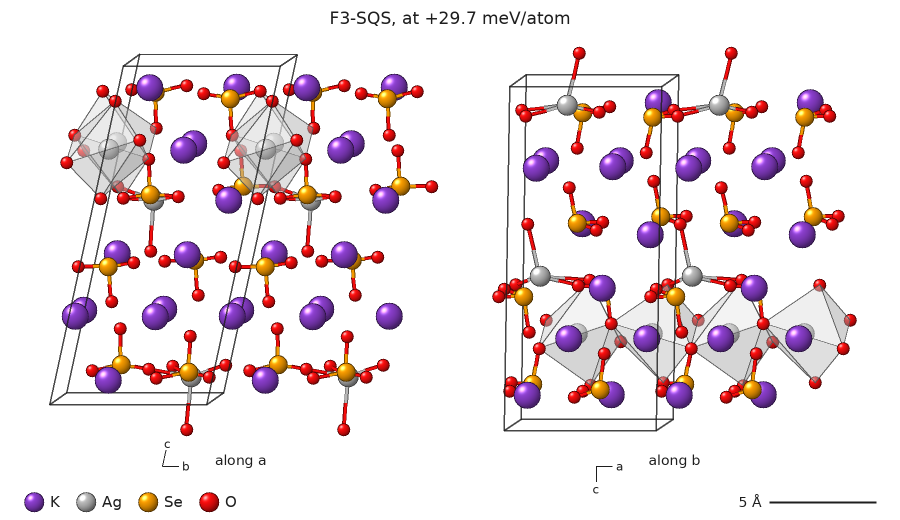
F3-SQS, at +29.7 meV/atom, seen along a (left) and along b (right), with its conventional cell outlined. Polyhedra are drawn round Ag where four to nine neighbours enclose it, and the bonds of K are left out.

## Competing phases

170 phases of these elements were relaxed in the same potential. They are known or predicted structures, some with an element swapped. The lowest mixture of them with the composition K3AgSe2O6, by shares of the atoms, with formation energies in eV per atom:
0.1250 of Ag2Se (P212121), -0.1224
0.8750 of K2SeO4 (Pna21), -1.6186
The mixture's formation energy is -1.4316 and that of the lowest state of K3AgSe2O6 is -1.3853 eV per atom, so the crystal lies 46.3 meV/atom above the mixture at 0 K, without zero-point energy. At 0 K in this potential, K3AgSe2O6 is unstable against decomposition into Ag2Se and K2SeO4. A competing phase that the list lacks would raise that height.

Other phases, with the space group that each started in, its formation energy in eV per atom and its height in meV per atom above that mixture's plane, which isn't unique, as the mixture has fewer phases than elements:
K2Se2O5 (Pbca) -1.420, 0
Ag (Fm-3m) 0.000, 0
K2SeO4 (Pnma) -1.618, 0
Ag (P63/mmc) 0.001, +2
Ag (P63/mmc) 0.004, +4
K2SeO4 (Fddd) -1.607, +12
Ag2SeO3 (P21/c) -0.588, +13
Ag2Se (P212121) -0.105, +17
Ag2Se (Pnma) -0.089, +33
Ag5Se (Cmmm) -0.027, +34
Ag8Se (I4/mmm) -0.006, +35
K2Se4O9 (P21/c) -1.147, +42
K2SeO3 (P-3) -1.662, +46
Ag5Se3 (P-1) -0.085, +53
Ag2Se (P21/m) -0.070, +53
K2SeO3 (P21/c) -1.654, +55
K2Se2O7 (C2/c) -1.278, +80
K2Se2O7 (P-1) -1.278, +80
SeO2 (P42/mbc) -0.757, +85
SeO2 (Pbam) -0.757, +85
Ag2SeO4 (Fddd) -0.581, +89
Ag2SeO4 (P-1) -0.581, +89
SeO2 (Pmc21) -0.752, +90
SeO2 (Pmc21) -0.750, +92
AgSe (Pnma) -0.075, +109
K2Ag12Se7 (P-3) -0.324, +115
KAg5Se3 (P4/nbm) -0.362, +129
Ag3Se2 (P-421m) -0.013, +133
AgSe2O5 (C2/c) -0.622, +144
KAg6Se4 (I4/mmm) -0.276, +159
KAg6Se2 (P4/mmm) -0.289, +161
AgSe (Cmcm) -0.016, +167
AgSe (C2/m) -0.005, +179
AgSe (P63/mmc) 0.002, +186
Ag2Se2O7 (P-1) -0.566, +188
KAg3Se2 (C2/m) -0.482, +194
AgSe2 (Pa-3) -0.041, +204
AgSeO3 (Pnma) -0.517, +204
KAg4Se3 (P4/mmm) -0.345, +208
AgSe2 (Pnnm) -0.034, +211
Ag3O (P-31m) -0.055, +214
KAg4Se2 (P42/mnm) -0.358, +221
KAg3Se2 (Fd-3m) -0.452, +224
K6Se2O9 (P41212) -1.560, +227
K3Ag8Se6 (C2/m) -0.477, +238
K2Ag4Se3 (C2/m) -0.590, +270
Se2O5 (P21/c) -0.585, +291
Ag2O (Pn-3m) -0.055, +305
Ag2O (Cmce) -0.055, +305
Ag2SeO4 (P21/c) -0.358, +312
Ag2O (Ibam) -0.036, +324
AgSeO4 (Pnma) -0.451, +330
KAg12 (I4/mmm) 0.076, +331
KAg2Se2 (I4/mmm) -0.478, +333
AgSeO4 (P-1) -0.442, +339
Se (P3221) 0.000, +367
Se (P3121) 0.000, +367
KAgSe4 (P212121) -0.429, +370
KAgSe5 (Ibam) -0.353, +384
Se (P21/c) 0.020, +387
KAgSe2 (C2/c) -0.606, +408
K2Ag17 (R-3m) 0.072, +422
Ag2O (P-3m1) 0.062, +422
K3Ag4Se4 (I-43m) -0.604, +436
K4SeO5 (C2/c) -1.469, +436
KAgSe (P63/mmc) -0.791, +439
KAgSe (P4/nmm) -0.783, +447
K3AgSe13 (P2/c) -0.419, +448
K3AgSe9 (P21/c) -0.563, +458
KAg3O2 (Ibam) -0.438, +475
KAgSe (Cmcm) -0.753, +477
Ag4O3 (I41/amd) 0.021, +484
Ag4O3 (P4/mmm) 0.040, +503
K2Se4O (Cc) -0.803, +511
KSe3 (P21/c) -0.583, +523
K2Se5 (P212121) -0.672, +539
AgO (P21/c) 0.000, +540
AgO (I41/a) 0.003, +543
K2Se5 (C2/m) -0.666, +545
KSe2 (I-42d) -0.774, +578
AgO (C2/c) 0.040, +580
AgO (Cccm) 0.040, +580
KSe3 (C2) -0.522, +584
K2Se3 (Cmc21) -0.940, +610
K2Se3 (Pnma) -0.938, +611
KAg5 (P6/mmm) 0.063, +616
KAgO (I4/mmm) -0.844, +624
K3AgSe4 (Immm) -0.803, +627
K3Se5 (P1) -0.818, +657
KAgO2 (Pmmm) -0.695, +675
KAgO2 (C2/m) -0.686, +685
KAgO2 (P21/c) -0.685, +685
KAgO2 (Cmcm) -0.683, +688
Ag3O4 (P21/c) 0.097, +714
KSe (P-62m) -1.113, +731
KSe (P63/mmc) -1.105, +739
K4Ag3O6 (C2/m) -0.780, +740
K3AgSe2 (R-3c) -1.030, +753
K3Ag2O4 (Cmcm) -0.829, +758
Ag2O3 (Fdd2) 0.132, +780
K2Ag7 (R-3m) 0.069, +807
K7Ag3O8 (P1) -0.951, +821
K3AgO3 (P21/c) -1.016, +870
KO2 (Immm) -0.905, +922
KO2 (C2/m) -0.903, +924
KO2 (I4/mmm) -0.903, +925
KO2 (P21/c) -0.894, +933
K3AgO2 (P212121) -1.056, +965
K2O3 (I-43d) -0.999, +978
KAg3 (R-3m) 0.149, +980
K5AgSeO2 (P4/mmm) -1.143, +983
K5Se3 (I4/m) -1.229, +985
KO (Cmce) -1.216, +985
KO (Immm) -1.215, +986
K3AgO2 (Ibam) -1.033, +988
KO (P-62m) -1.196, +1005
KO3 (I4/mcm) -0.628, +1013
KO3 (Imm2) -0.612, +1028
KO4 (Immm) -0.486, +1042
K2O9 (P21/c) -0.426, +1061
K2Se (Fm-3m) -1.273, +1064
K2Se (Pnma) -1.260, +1077
O2 (C2/m) 0.000, +1080
O2 (P41212) 0.003, +1083
KO8 (P1) -0.233, +1096
KO8 (Cm) -0.214, +1115
K3Ag7 (Cmmm) 0.129, +1125
KO8 (C2) -0.199, +1129
K6Se2O (P-3m1) -1.228, +1188
KAg2 (P63/mmc) 0.081, +1189
KAg2 (Fd-3m) 0.096, +1203
K4SeO (P21/c) -1.155, +1301
K6SeO2 (P4/mmm) -1.161, +1335
K2O (Fm-3m) -1.182, +1393
K2O (Pbca) -1.182, +1393
K2O (Immm) -1.182, +1393
K2Ag3 (Immm) 0.098, +1426
K2Ag3 (Cmce) 0.103, +1432
K3AgO (Pm-3m) -0.631, +1578
K7Ag3O2 (Cmmm) -0.499, +1619
K5Ag6 (Cmmm) 0.159, +1670
K6Ag7 (R-3m) 0.140, +1673
KAg (R-3m) 0.138, +1799
K9Ag3O2 (P-3m1) -0.421, +1869
K4AgO (Cmcm) -0.512, +1883
K3O (P-1) -0.850, +1912
K3O (P63/mcm) -0.826, +1936
K5Ag4 (C2/m) 0.138, +1984
K6Ag2O (Fm-3m) -0.302, +2033
K5AgO (C2/c) -0.411, +2116
K3Ag2 (Immm) 0.132, +2126
K8Ag2O (C2/m) -0.238, +2276
K9O2 (P21/m) -0.622, +2292
K2Ag (P-1) 0.095, +2310
K5Ag2 (C2/c) 0.118, +2491
K6O (P63/m) -0.488, +2513
K13O2 (P-1) -0.443, +2580
K7O (P-6m2) -0.414, +2628
K (Fm-3m) 0.000, +3322
K (P63/mmc) 0.001, +3323
K (R-3m) 0.001, +3323
K (Im-3m) 0.003, +3325

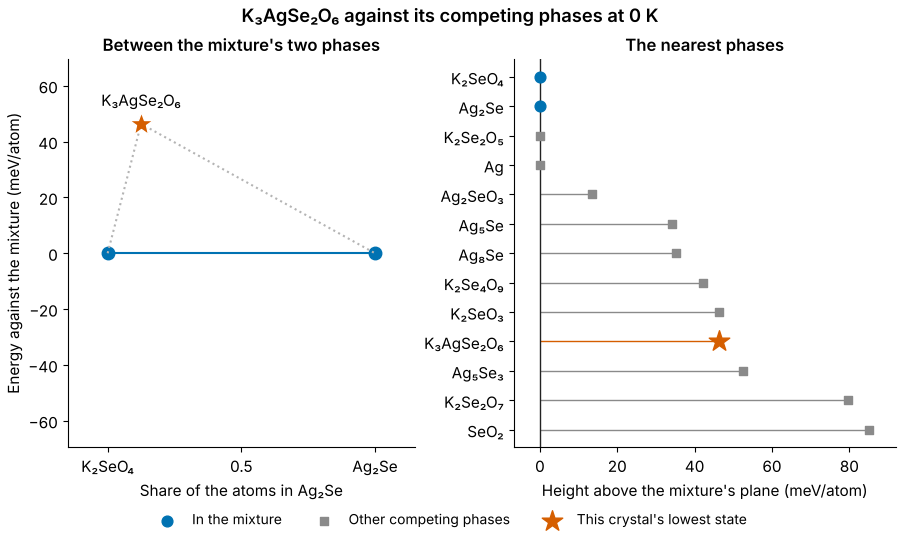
At 0 K the lowest state of K3AgSe2O6 lies 46.3 meV/atom above the lowest mixture of the competing phases that were tried, which by shares of the atoms is 88% K2SeO4 and 12% Ag2Se. On the right, the lowest form of each nearby phase is set against a plane through the mixture's energies. With fewer phases than elements that plane isn't unique, so the other phases' heights depend on its choice.

## The polymorphs against temperature

A polymorph is one ordered structure, or one framework with all its orderings, and states of nearly the same structure count as one. Its free energy is its static energy, with the free energy of its own orderings if it has any, plus harmonic vibrations, which for a framework are interpolated between those of up to three orderings. The symmetry copies of a framework's lowest ordering don't count as entropy in it. Polymorphs don't mix: at each temperature the crystal takes the one of lowest free energy. The harmonic estimate flatters floppy frameworks, above all when hot, and knows nothing of melting. Orderings are worked out for only a few frameworks at most, so any other polymorph has no entropy of mixing, and its free energy is an upper bound.

The polymorphs in order of free energy at 300 K, with the space group (at a tolerance of its own, so it can differ from the other tables') and the volume in Å³/atom of the lowest state, and the energy in meV per atom above the products: static, and then the free energy at 100, 300, 600 and 900 K:
F2, P1, 17.58: +47.1; +43.2, +42.1, +38.5, +31.6 (orderings of one framework)
F1, P-1, 17.84: +46.4; +43.1, +43.1, +42.0, +36.1 (orderings of one framework)
S28, P1, 17.87: +51.4; +47.6, +46.9, +44.9, +42.6
F3, C2/c, 17.38: +48.3; +46.0, +48.4, +51.1, +52.4 (orderings of one framework)
S377, P1, 17.59: +56.9; +51.7, +48.4, +42.5, +36.1 (its lowest state is S370)
S39, P1, 17.56: +52.2; +48.8, +48.4, +47.1, +45.4
S130, P1, 17.57: +54.3; +50.6, +49.7, +47.6, +45.1
S243, P21, 17.41: +55.6; +51.3, +49.7, +46.4, +42.6
S21, Pc, 17.26: +50.9; +48.2, +49.9, +51.7, +53.0
S148, P1, 17.62: +54.5; +50.8, +50.0, +47.9, +45.4
S107, P1, 17.93: +53.9; +50.5, +50.0, +48.5, +46.7
S272, P1, 17.80: +55.9; +51.8, +50.3, +47.1, +43.5
S22, P-1, 17.53: +50.9; +48.7, +50.4, +52.5, +54.2
S227, P1, 17.63: +55.5; +51.6, +50.5, +47.9, +45.0
S25, P-1, 17.42: +51.2; +48.8, +50.5, +52.6, +54.1
S36, P21, 17.39: +52.1; +49.2, +50.6, +52.0, +53.0
S366, P1, 17.56: +56.8; +52.4, +50.7, +47.2, +43.2
S55, P1, 17.44: +52.8; +49.7, +50.9, +51.9, +52.5
S746, P-3c1, 17.04: +60.2; +54.5, +51.1, +44.9, +38.1
S699, P-3, 17.02: +59.7; +54.3, +51.5, +46.1, +40.2
S442, P1, 17.90: +57.4; +53.9, +53.3, +51.8, +49.8
S1102, P3, 17.17: +73.0; +69.1, +68.5, +66.7, +64.4 (vibrations borrowed from the most alike state)

Would K3AgSe2O6 split into other compounds? At each temperature in K, its lowest polymorph, that polymorph's free energy in meV per atom above the products', so that it splits where this is positive, and the reaction:
0 (static): S1, +46.3; 2 K3AgSe2O6 → Ag2Se + 3 K2SeO4
100: F1, +43.1; 2 K3AgSe2O6 → Ag2Se + 3 K2SeO4
200: F2, +42.7; 2 K3AgSe2O6 → Ag2Se + 3 K2SeO4
300: F2, +42.1; 2 K3AgSe2O6 → Ag2Se + 3 K2SeO4
450: F2, +40.8; 2 K3AgSe2O6 → Ag2Se + 3 K2SeO4
600: F2, +38.5; 2 K3AgSe2O6 → Ag2Se + 3 K2SeO4
750: F2, +35.2; 2 K3AgSe2O6 → Ag2Se + 3 K2SeO4
900: F2, +31.6; 2 K3AgSe2O6 → Ag2Se + 3 K2SeO4

In this potential, at 100, 200, 300, 450, 600, 750 and 900 K K3AgSe2O6 is unstable, and would split into Ag2Se and K2SeO4. The products are the lowest mixture of the competing phases at each temperature, as ordered harmonic solids or ideal gases at 1 bar. There are no liquids, so a temperature at which a gas appears is rough. They form no solid solutions, which flatters a hot crystal. Nothing here says how fast it would split.

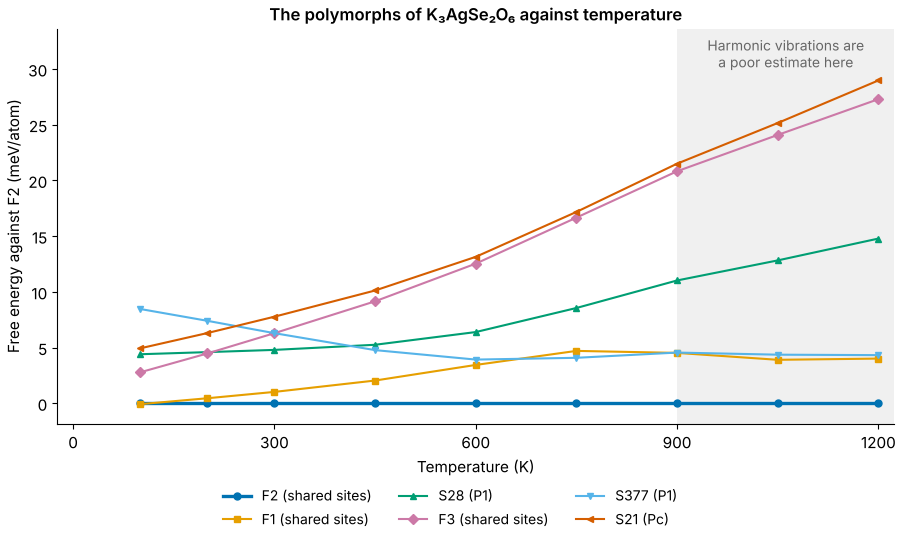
The free energies of the 6 polymorphs that come nearest to the lowest at some temperature up to 900 K, each with harmonic vibrations and any orderings of its own. The lowest is F1 at 100 K and F2 from 200 to 900 K. The next is F1 at 300 K, 1.0 meV/atom higher, and F1 at 900 K, 4.5 meV/atom higher.

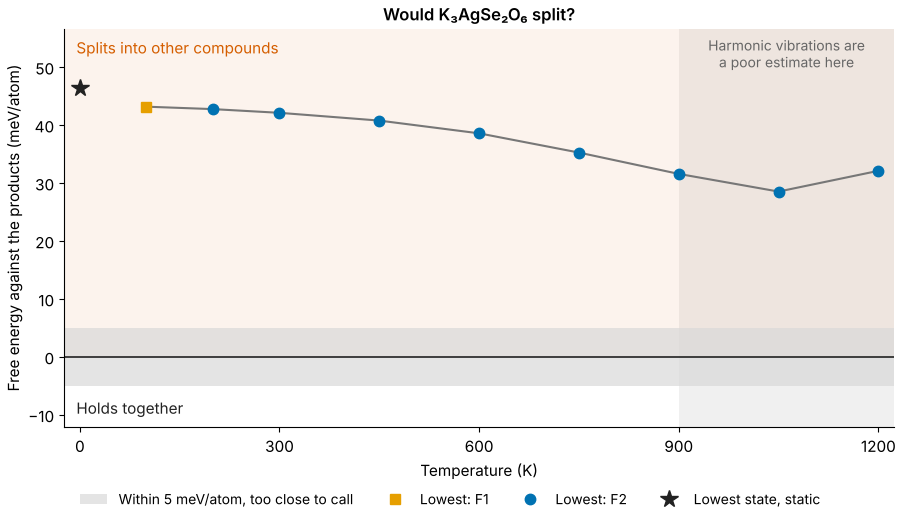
The free energy of the lowest polymorph against the lowest products at each temperature, in the learned potential with harmonic vibrations on both sides. It lies at +42.1 meV/atom at 300 K and +31.6 at 900 K. The products are Ag2Se and K2SeO4 at 300 K, and the same at 900 K. By 1200 K they are Ag, K2SeO3, K2SeO4 and SeO2 gas. They form no solid solutions, and nothing is allowed to melt.
